# Charges and bonding: MnSn4HN3, polymorph F1

The nominal charges in MnSn4HN3 are Mn +2, Sn +2, H -1 and N -3.

Values are for ordering F1-1 (Pm) alone. It stands for 100% of this polymorph's weight at 300 K, which includes any orderings that have no DFT of their own.

Bader's analysis divides space at the surfaces across which the electron density has no gradient, so that each nucleus has a basin. The basins were found in the density of all electrons, rebuilt from the projector-augmented waves, with the weights of Yu and Trinkle in critic2. The smooth valence density was then added up in them, since a grid can't resolve the cusps at the nuclei.

The cell has 9 atoms, and these vectors in Å, which fix the axes x, y and z and all fractional coordinates: a₁ = (0.0000, -3.3777, 0.0000); a₂ = (-4.8568, 0.0000, -0.0120); a₃ = (2.3512, 0.0000, -9.3897). The density is that of r²SCAN+rVV10 in VASP at 600 eV, on a 10×7×4 mesh of k-points, and is tabulated on a grid of 60×90×162 points. A Hubbard U − J of 2.4 eV on the d shell of Mn is added, as calculated in VASP for this composition, chosen within the range tried to match HSE06's moment, and the structure is kept as it was relaxed, without a U and with the relaxation's own spins. That relaxation ended with no gap. The spins are parallel, as in the relaxation, which need not be the lowest order.

```
       N       E                     dE             d eps       ncg     rms          rms(c)
DAV:   1     0.155616846617E+04    0.15562E+04   -0.28702E+04 30994   0.112E+04
DAV:   2     0.478521579353E+03   -0.10776E+04   -0.10124E+04 34004   0.257E+03
DAV:   3    -0.947742593495E+01   -0.48800E+03   -0.47020E+03 38048   0.828E+02
DAV:   4    -0.143032241347E+03   -0.13355E+03   -0.12997E+03 38586   0.551E+02
DAV:   5    -0.169265545237E+03   -0.26233E+02   -0.25800E+02 39512   0.302E+02
DAV:   6    -0.172675867932E+03   -0.34103E+01   -0.33603E+01 38624   0.135E+02    0.365E+01
DAV:   7    -0.143202439255E+03    0.29473E+02   -0.90421E+01 36064   0.181E+02    0.155E+01
DAV:   8    -0.142932773111E+03    0.26967E+00   -0.12801E+01 39592   0.685E+01    0.121E+01
DAV:   9    -0.143016663224E+03   -0.83890E-01   -0.37029E+00 39480   0.334E+01    0.777E+00
DAV:  10    -0.143138126566E+03   -0.12146E+00   -0.72225E-01 39456   0.183E+01    0.578E+00
DAV:  11    -0.143154278109E+03   -0.16152E-01   -0.37473E-01 39600   0.230E+01    0.138E+00
DAV:  12    -0.143162297502E+03   -0.80194E-02   -0.93385E-02 39096   0.762E+00    0.744E-01
DAV:  13    -0.143164603807E+03   -0.23063E-02   -0.25204E-02 39600   0.336E+00    0.343E-01
DAV:  14    -0.143164489115E+03    0.11469E-03   -0.56405E-03 38776   0.138E+00    0.277E-01
DAV:  15    -0.143164261714E+03    0.22740E-03   -0.24112E-03 39584   0.136E+00    0.127E-01
DAV:  16    -0.143164244705E+03    0.17009E-04   -0.63175E-04 39024   0.412E-01    0.102E-01
DAV:  17    -0.143164199558E+03    0.45148E-04   -0.11778E-04 37320   0.329E-01    0.352E-02
DAV:  18    -0.143164209539E+03   -0.99815E-05   -0.11968E-04 29040   0.302E-01    0.203E-02
DAV:  19    -0.143164207382E+03    0.21572E-05   -0.11665E-05 20432   0.112E-01
   1 F= -.14316421E+03 E0= -.14315938E+03  d E =-.965230E-02  mag=     4.7672
```

This is critic2's table, with the atoms in order of atomic number. Volumes are in bohr³, each of 0.14818 Å³. The last column has the valence electrons in each basin, and the columns cp, ncp and mult, which label the sites, aren't used. Nor are Pop and Lap, the sums of the whole density and its Laplacian, which the cusps spoil.

```
* Integrated atomic properties
# Integrable properties 1 to 4
# Id   cp   ncp   Name  Z   mult     Volume            Pop             Lap          electrons
  1    1    1      H    1   --   2.13963331E+01  6.19178797E-01 -3.69277906E-01  6.17649164E-01
  2    2    2      N    7   --   9.90350636E+01  8.56482647E+00 -8.73875506E-01  6.55983665E+00
  3    3    3      N    7   --   1.02558883E+02  8.51083567E+00 -6.71557773E-01  6.50412055E+00
  4    4    4      N    7   --   1.01858813E+02  8.61336043E+00 -4.53605202E-01  6.61341921E+00
  5    5    5      Mn   25  --   7.68309071E+01  2.43756323E+01  8.69565303E-01  1.36168615E+01
  6    6    6      Sn   50  --   1.37742917E+02  4.71303496E+01  3.75782891E-02  1.27233524E+01
  7    7    7      Sn   50  --   1.23553668E+02  4.71780180E+01  5.10154609E-01  1.27283339E+01
  8    8    8      Sn   50  --   1.72389600E+02  4.99118140E+01  9.94160699E-01  1.35878625E+01
  9    9    9      Sn   50  --   2.04770301E+02  4.84694752E+01 -4.31425123E-02  1.40485654E+01
------------------------------------------------------------------------------------------------
  Sum                            1.04013649E+03  2.43373490E+02 -1.40234491E-11  8.70000013E+01
```

critic2 took 2.5 s, reading the grids included, with 16 threads (AMD EPYC).

The basins hold 87.000 of the cell's 87 valence electrons, and fill 154.13 of its 154.13 Å³. An atom's charge is the valence count that the calculation gives it, less the electrons N in its basin. Its radius is that of a sphere of the basin's volume.

The moments are sums of VASP's spin density in soft-edged spheres round the atoms, as large as can be without overlapping (radii Mn 0.93 Å). They miss the spin between the spheres, so they can lie below VASP's projected moments.

| Site | Atoms | Fractional position | Valence | N | Charge (e) | Volume (Å³) | Radius (Å) | Moment in a sphere (μB) |
| --- | --- | --- | --- | --- | --- | --- | --- | --- |
| Mn | 1 | 0.000 0.014 0.944 | 15 | 13.617 | +1.383 | 11.39 | 1.40 | +3.95 |
| Sn1 | 1 | 0.500 0.572 0.146 | 14 | 12.723 | +1.277 | 20.41 | 1.70 | +0.01 |
| Sn2 | 1 | 0.500 0.392 0.756 | 14 | 12.728 | +1.272 | 18.31 | 1.64 | +0.01 |
| Sn3 | 1 | 0.000 0.852 0.581 | 14 | 13.588 | +0.412 | 25.55 | 1.83 | 0.00 |
| Sn4 | 1 | 0.500 0.359 0.405 | 14 | 14.049 | -0.049 | 30.34 | 1.93 | 0.00 |
| H | 1 | 0.000 0.980 0.208 | 1 | 0.618 | +0.382 | 3.17 | 0.91 | 0.00 |
| N1 | 1 | 0.000 0.673 0.770 | 5 | 6.560 | -1.560 | 14.68 | 1.52 | 0.00 |
| N2 | 1 | 0.000 0.822 0.115 | 5 | 6.504 | -1.504 | 15.20 | 1.54 | 0.00 |
| N3 | 1 | 0.500 0.264 0.953 | 5 | 6.613 | -1.613 | 15.09 | 1.53 | -0.01 |

For an error bar the charges were found again in r²SCAN+U with lighter settings: 500 eV, a 3×2×1 mesh, a grid of 48×72×144 points and no rVV10.

```
* Integrated atomic properties
# Integrable properties 1 to 4
# Id   cp   ncp   Name  Z   mult     Volume            Pop             Lap          electrons
  1    1    1      H    1   --   2.12612054E+01  6.05361897E-01 -3.27926288E-01  6.03759318E-01
  2    2    2      N    7   --   9.88536422E+01  8.56961588E+00 -5.69561177E-01  6.55702991E+00
  3    3    3      N    7   --   1.02935731E+02  8.52876908E+00 -1.13426347E+00  6.52607675E+00
  4    4    4      N    7   --   1.01538777E+02  8.67152881E+00 -3.13463119E+00  6.59262426E+00
  5    5    5      Mn   25  --   7.64532161E+01  3.25177440E+01  1.12695854E+00  1.36042286E+01
  6    6    6      Sn   50  --   1.37957816E+02  6.65059205E+01  1.92439924E+00  1.27149903E+01
  7    7    7      Sn   50  --   1.23274179E+02  5.34309199E+01  5.28731123E+00  1.27097035E+01
  8    8    8      Sn   50  --   1.72723231E+02  4.81120787E+01  1.78975047E-01  1.36236482E+01
  9    9    9      Sn   50  --   2.05138687E+02  4.98424219E+01 -3.35126193E+00  1.40679360E+01
------------------------------------------------------------------------------------------------
  Sum                            1.04013649E+03  2.76784361E+02 -2.67519340E-11  8.69999968E+01
```

critic2 took 1.1 s, reading the grids included, with 16 threads (Intel(R) Xeon(R) Processor @ 2.80GHz).

The error bar is the size of the change in each element's mean. It covers the settings, but neither the functional nor the choice of how to divide space.

| Element | First run (e) | Lighter settings (e) | ± |
| --- | --- | --- | --- |
| Mn | +1.383 | +1.396 | 0.013 |
| Sn | +0.728 | +0.721 | 0.007 |
| H | +0.382 | +0.396 | 0.014 |
| N | -1.559 | -1.559 | 0.001 |

Hirshfeld's rule divides space otherwise. It shares the density at each point among the atoms in proportion to their free, neutral densities, and usually gives smaller charges. Here it was applied to the smooth valence density of the first run.

```
* Integrated atomic properties
# Integrable properties 1 to 4
# Id   cp   ncp   Name  Z   mult     Volume            Pop             Lap          electrons
  1    1    1      H    1   --   3.36167547E+01  9.72720425E-01  9.33945365E-01  9.66450213E-01
  2    2    2      N    7   --   5.73428525E+01  7.35814974E+00 -1.84139229E+00  5.34898956E+00
  3    3    3      N    7   --   5.98185368E+01  7.31996527E+00 -2.29319345E+00  5.31373500E+00
  4    4    4      N    7   --   5.69619698E+01  7.36795662E+00 -1.78312263E+00  5.36713568E+00
  5    5    5      Mn   25  --   1.24202335E+02  2.55310287E+01  1.62821480E+00  1.47565579E+01
  6    6    6      Sn   50  --   1.70843040E+02  4.80445356E+01  1.42427086E+00  1.36489149E+01
  7    7    7      Sn   50  --   1.55976863E+02  4.81293689E+01  1.44152996E+00  1.36898980E+01
  8    8    8      Sn   50  --   1.81767169E+02  5.02195601E+01  4.84835239E-01  1.38984596E+01
  9    9    9      Sn   50  --   1.99606965E+02  4.84302051E+01  4.91214640E-03  1.40098604E+01
------------------------------------------------------------------------------------------------
  Sum                            1.04013649E+03  2.43373490E+02  4.36354362E-10  8.70000013E+01
```

critic2 took 7.8 s, reading the grids included, with 16 threads (AMD EPYC).

| Element | Valence | Mean N | Hirshfeld charge (e) | Bader charge (e) |
| --- | --- | --- | --- | --- |
| Mn | 15 | 14.757 | +0.243 | +1.383 |
| Sn | 14 | 13.812 | +0.188 | +0.728 |
| H | 1 | 0.967 | +0.033 | +0.382 |
| N | 5 | 5.343 | -0.343 | -1.559 |

The nominal charges are oxidation states that were assumed with the composition, and not calculated, so they need not be this structure's. Against them the mean Bader charges are Mn +1.38 for +2 (69%), Sn +0.73 for +2 (36%), H +0.38 for -1 (the opposite sign) and N -1.56 for -3 (52%).

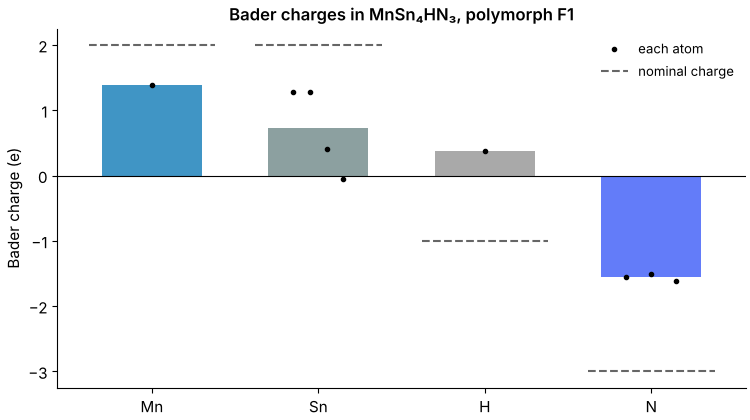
The Bader charge of each atom (dots) and each element's mean (bars), with the assumed nominal charges (dashed).

Neighbours are pairs with no third atom in the sphere that they span, and within 1.2 times either atom's nearest distance, with each distance scaled by the two covalent radii. A contact with under a fifth of the density of the densest one between the same elements is left out, as is one whose line dips twice. Along each pair's straight line the density of all electrons was interpolated, and its least value found. That lies close to the bond critical point of an unbent bond. It is low where closed shells touch, and higher where electrons are shared. Its place divides the distance into two radii.

| Pair | Distance (Å) | In the cell | Least density (e/Å³) | First radius (Å) | Second radius (Å) |
| --- | --- | --- | --- | --- | --- |
| H–N2 | 1.030 | 1 | 2.200 | 0.26 | 0.77 |
| Sn1–N3 | 2.095 | 1 | 0.702 | 1.07 | 1.03 |
| Sn2–N3 | 2.138 | 1 | 0.640 | 1.09 | 1.05 |
| Sn1–N2 | 2.143 | 2 | 0.647 | 1.07 | 1.07 |
| Sn2–N1 | 2.155 | 2 | 0.627 | 1.10 | 1.06 |
| Sn3–N1 | 2.212 | 1 | 0.557 | 1.11 | 1.11 |
| Mn–N1 | 2.057 | 1 | 0.573 | 1.01 | 1.05 |
| Mn–N3 | 2.068 | 2 | 0.564 | 1.01 | 1.05 |
| Mn–N2 | 2.090 | 1 | 0.531 | 1.02 | 1.07 |
| Sn1–Sn4 | 2.932 | 1 | 0.312 | 1.52 | 1.41 |
| Sn3–Sn4 | 3.089 | 2 | 0.227 | 1.54 | 1.54 |
| Sn2–Sn3 | 3.234 | 2 | 0.194 | 1.62 | 1.62 |
| Sn2–Sn4 | 3.369 | 1 | 0.141 | 1.68 | 1.68 |
| Sn3–Sn3 | 3.378 | 1 | 0.144 | 1.69 | 1.69 |
| Sn4–Sn4 | 3.378 | 1 | 0.152 | 1.69 | 1.69 |

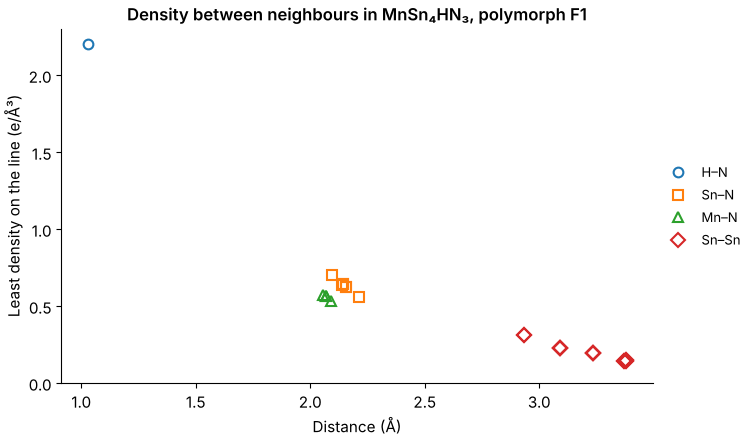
The least electron density on the straight line between each pair of neighbours, against their distance.

This is the density in e/Å³ along the densest contact of each pair of elements, against the share of the way from the first atom to the second.

| Share | H–N, 1.03 Å | Sn–N, 2.09 Å | Mn–N, 2.06 Å | Sn–Sn, 2.93 Å |
| --- | --- | --- | --- | --- |
| 0.15 | 2.33 | 31.5 | 21.2 | 18.2 |
| 0.20 | 2.23 | 20.4 | 13.2 | 6.69 |
| 0.25 | 2.2 | 10.7 | 6.81 | 2.31 |
| 0.30 | 2.23 | 4.9 | 3.25 | 0.983 |
| 0.35 | 2.3 | 2.29 | 1.6 | 0.567 |
| 0.40 | 2.41 | 1.22 | 0.888 | 0.412 |
| 0.45 | 2.57 | 0.815 | 0.622 | 0.342 |
| 0.50 | 2.76 | 0.704 | 0.576 | 0.315 |
| 0.55 | 2.99 | 0.739 | 0.659 | 0.318 |
| 0.60 | 3.26 | 0.881 | 0.855 | 0.368 |
| 0.65 | 3.57 | 1.15 | 1.19 | 0.512 |
| 0.70 | 4.06 | 1.54 | 1.67 | 0.936 |
| 0.75 | 5.42 | 2.1 | 2.34 | 2.3 |
| 0.80 | 10.2 | 2.79 | 3.17 | 6.73 |
| 0.85 | 28.4 | 3.73 | 4.27 | 18.2 |

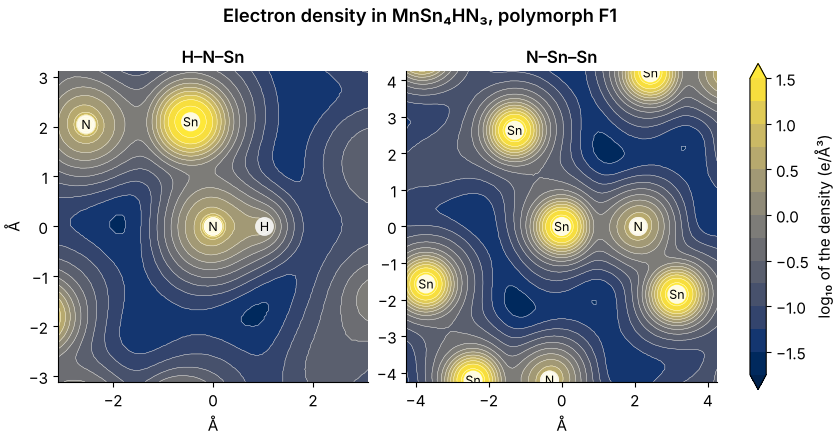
The density of all electrons in planes through H–N–Sn and N–Sn–Sn, with contours a quarter of a decade apart. Atoms within 0.35 Å of a plane are labelled.

The electron localisation function, ELF, is near 1 where electrons pair, 0.5 in a uniform gas, and near 0 between closed shells. It was found from the smooth valence orbitals, as the mean of the two spins', on a grid of 20×30×60 points, so it is only qualitative near a nucleus, and means nothing inside the cores. These are its values along the same lines.

| Share | H–N | Sn–N | Mn–N | Sn–Sn |
| --- | --- | --- | --- | --- |
| 0.25 | 0.98 | 0.04 | 0.69 | 0.27 |
| 0.30 | 0.97 | 0.12 | 0.56 | 0.39 |
| 0.35 | 0.95 | 0.21 | 0.34 | 0.45 |
| 0.40 | 0.94 | 0.28 | 0.17 | 0.54 |
| 0.45 | 0.91 | 0.32 | 0.14 | 0.66 |
| 0.50 | 0.87 | 0.38 | 0.29 | 0.67 |
| 0.55 | 0.82 | 0.53 | 0.53 | 0.54 |
| 0.60 | 0.74 | 0.70 | 0.74 | 0.38 |
| 0.65 | 0.63 | 0.80 | 0.85 | 0.33 |
| 0.70 | 0.49 | 0.82 | 0.88 | 0.32 |
| 0.75 | 0.34 | 0.78 | 0.86 | 0.23 |

| Pair | Mean ELF where the density is least |
| --- | --- |
| H–N | 0.98 |
| Sn–N | 0.38 |
| Mn–N | 0.25 |
| Sn–Sn | 0.46 |

Its maxima above 0.6 that lie over 0.45 Å from every nucleus mark bonding pairs, lone pairs, or the closed outer shell of an anion or a cation. One this close to a heavy atom can lie inside its core. In a void with almost no density the function is unreliable. Those over 0.5 Å beyond the nearest atom's covalent radius aren't listed. This is the highest beside each site.

| Nearest site | ELF | Fractional position | Distance (Å) | Next nearest | Its distance (Å) |
| --- | --- | --- | --- | --- | --- |
| N2 | 0.89 | 0.000 0.833 0.050 | 0.65 | Mn | 1.51 |
| N1 | 0.87 | 0.000 0.767 0.833 | 0.67 | Mn | 1.40 |
| N3 | 0.87 | 0.650 0.200 0.950 | 0.59 | Mn | 1.48 |
| Mn | 0.72 | 0.000 0.033 0.900 | 0.45 | N1 | 1.89 |
| Sn1 | 0.68 | 0.500 0.467 0.267 | 1.38 | Sn4 | 1.55 |
| Sn4 | 0.62 | 0.600 0.067 0.367 | 1.42 | H | 2.02 |

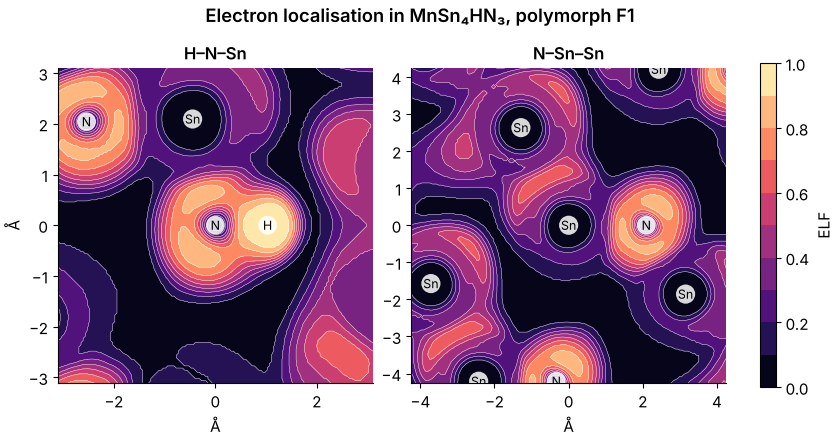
The electron localisation function of the valence electrons in planes through H–N–Sn and N–Sn–Sn. Atoms within 0.35 Å of a plane are labelled, and values inside their cores mean nothing. Any specks or ragged edges where the density is low are numerical noise.

VASP averages an electron's electrostatic energy in the smooth density over a small sphere round each nucleus. Between atoms of one element, a lower energy tends to bind the core electrons more tightly. It isn't a core level, which also feels exchange and correlation, and the true shape of the atom's own shells inside its sphere. So calculated core levels can split by more or less. These are VASP's values in eV, with the atoms in order of atomic number.

```
 average (electrostatic) potential at core
       1 -33.8456       2-120.8242       3-121.2267       4-120.4826       5 -93.0338
       6 -80.8579       7 -80.7280       8 -80.6535       9 -80.4898
```

| Site | Energy at the core (eV) | Below the element's mean (eV) | Madelung potential of the Bader charges (V) | Of the nominal charges (V) |
| --- | --- | --- | --- | --- |
| Mn | -93.034 | 0.00 | -20.26 | -45.85 |
| Sn1 | -80.858 | +0.18 | -14.14 | -35.78 |
| Sn2 | -80.728 | +0.05 | -14.98 | -23.42 |
| Sn3 | -80.653 | -0.03 | -1.99 | +0.77 |
| Sn4 | -80.490 | -0.19 | +4.05 | +2.18 |
| H | -33.846 | 0.00 | -11.37 | -16.95 |
| N1 | -120.824 | -0.02 | +13.46 | +26.09 |
| N2 | -121.227 | +0.38 | +15.73 | +4.57 |
| N3 | -120.483 | -0.36 | +13.83 | +12.14 |

The Madelung potentials are Ewald sums over point charges at the other nuclei. A higher one binds electrons more tightly, but it leaves out the atom's own charge and the shapes of its neighbours, so it need not follow small shifts. Their energy, E = ½ Σ qV, is -7.64 eV per atom with the Bader charges and -17.54 with the nominal ones.
